# The statistical mechanics of K7Na7Tl7Ag7Hg8O18

The nominal charges in K7Na7Tl7Ag7Hg8O18 are K +1, Na +1, Tl +1, Ag +1, Hg +1 and O -2. This works out the orderings within each of its polymorphs, which polymorph is lowest at each temperature, and whether it would split into other compounds. These energies come from a learned interatomic potential, not from DFT, and are for static structures at zero pressure. Heights are in meV per atom above the lowest state that the search found. A structure is given by its space group, its conventional cell in Å and degrees, and one atom of each site, with its Wyckoff position and fractional coordinates. Wave vectors and meshes refer to the primitive cell that was calculated, which isn't always the one printed. An atom's neighbours are those within 1.2 times the distance of its nearest, with each distance scaled by the two atoms' covalent radii, and any within the sum of those radii.

## Exchanges

The energy in eV to exchange two atoms and relax, from the cheapest to the dearest exchange tried:
In S4, in a cell of 54 atoms: Na with K, -0.10 to 0.80; Na with Ag, 0.42 to 1.32; Na with Hg, 0.35 to 1.11; Na with Tl, 0.04 to 1.97; K with Ag, 1.07 to 1.76; K with Hg, 0.45 to 1.63; K with Tl, 0.67 to 1.59; Ag with Hg, 0.16 to 0.98; Ag with Tl, 0.82 to 1.59; Hg with Tl, 0.38 to 1.28.
In S10, in a cell of 54 atoms: Na with K, 0.09 to 0.59; Na with Ag, 0.99 to 1.78; Na with Hg, 0.70 to 1.96; Na with Tl, 0.33 to 2.22; K with Ag, 0.63 to 2.03; K with Hg, 0.79 to 1.92; K with Tl, 0.34 to 2.68; Ag with Hg, 0.24 to 0.72; Ag with Tl, 0.54 to 1.94; Hg with Tl, 0.32 to 0.82.
In S15, in a cell of 54 atoms: Na with K, 0.25 to 0.51; Na with Ag, 0.65 to 1.30; Na with Hg, -0.03 to 1.97; Na with Tl, 0.87 to 1.80; K with Ag, 0.23 to 1.48; K with Hg, 0.65 to 1.72; K with Tl, 0.73 to 1.65; Ag with Hg, 0.01 to 0.98; Ag with Tl, 0.76 to 1.26; Hg with Tl, 0.09 to 0.97.
In S25, in a cell of 54 atoms: Na with K, -0.05 to 0.64; Na with Ag, 0.20 to 1.18; Na with Hg, 0.56 to 1.56; Na with Tl, 0.56 to 1.23; K with Ag, 0.44 to 1.53; K with Hg, 0.75 to 1.95; K with Tl, 0.62 to 1.53; Ag with Hg, 0.13 to 1.01; Ag with Tl, 0.76 to 1.79; Hg with Tl, 0.11 to 0.73.
In S30, in a cell of 54 atoms: Na with K, 0.04 to 0.55; Na with Ag, 0.10 to 1.51; Na with Hg, 0.53 to 2.07; Na with Tl, 0.59 to 1.87; K with Ag, 0.11 to 1.46; K with Hg, 0.12 to 1.89; K with Tl, 0.55 to 1.80; Ag with Hg, 0.32 to 0.78; Ag with Tl, 0.55 to 1.84; Hg with Tl, -0.06 to 1.53.
In S32, in a cell of 54 atoms: Na with K, 0.10 to 0.58; Na with Ag, 0.47 to 1.24; Na with Hg, 0.61 to 2.16; Na with Tl, 0.58 to 1.44; K with Ag, 0.46 to 1.25; K with Hg, 0.23 to 1.47; K with Tl, 0.23 to 1.46; Ag with Hg, 0.26 to 0.58; Ag with Tl, 0.79 to 1.61; Hg with Tl, 0.10 to 1.32.
In S35, in a cell of 54 atoms: Na with K, 0.16 to 0.67; Na with Ag, 0.78 to 1.63; Na with Hg, 0.81 to 2.53; Na with Tl, 0.23 to 1.79; K with Ag, 0.56 to 1.67; K with Hg, 0.32 to 1.89; K with Tl, 0.28 to 1.76; Ag with Hg, 0.06 to 0.99; Ag with Tl, 0.37 to 1.88; Hg with Tl, 0.05 to 1.22.
In S37, in a cell of 54 atoms: Na with K, 0.14 to 0.56; Na with Ag, 0.19 to 1.33; Na with Hg, 0.44 to 2.05; Na with Tl, 0.75 to 1.93; K with Ag, 0.81 to 1.78; K with Hg, 0.81 to 2.28; K with Tl, 0.87 to 1.83; Ag with Hg, 0.28 to 1.24; Ag with Tl, 0.93 to 1.85; Hg with Tl, 0.46 to 1.37.
In S49, in a cell of 54 atoms: Na with K, 0.10 to 0.74; Na with Ag, 0.61 to 1.34; Na with Hg, 0.17 to 1.20; Na with Tl, 0.22 to 1.37; K with Ag, 0.05 to 1.52; K with Hg, 0.59 to 1.37; K with Tl, 0.58 to 1.21; Ag with Hg, -0.16 to 0.51; Ag with Tl, 0.47 to 1.65; Hg with Tl, -0.07 to 1.02.
In S50, in a cell of 54 atoms: Na with K, 0.27 to 0.69; Na with Ag, 0.38 to 1.28; Na with Hg, 0.32 to 1.38; Na with Tl, -0.07 to 1.69; K with Ag, 0.74 to 1.33; K with Hg, 0.08 to 1.50; K with Tl, 0.49 to 1.67; Ag with Hg, 0.33 to 0.87; Ag with Tl, 1.14 to 1.67; Hg with Tl, 0.03 to 1.53.
In S53, in a cell of 54 atoms: Na with K, 0.33 to 0.90; Na with Ag, 0.35 to 1.30; Na with Hg, 0.49 to 1.88; Na with Tl, 0.56 to 1.51; K with Ag, 0.47 to 1.64; K with Hg, 0.79 to 2.19; K with Tl, 0.54 to 1.66; Ag with Hg, -0.15 to 0.97; Ag with Tl, 0.90 to 1.77; Hg with Tl, 0.66 to 1.54.
In S54, in a cell of 54 atoms: Na with K, -0.03 to 0.73; Na with Ag, 0.39 to 1.56; Na with Hg, 0.42 to 1.76; Na with Tl, 0.41 to 1.46; K with Ag, 0.90 to 2.25; K with Hg, 0.91 to 2.94; K with Tl, 0.03 to 2.16; Ag with Hg, 0.31 to 0.93; Ag with Tl, 0.34 to 2.06; Hg with Tl, 0.19 to 1.14.
In S4923, in a cell of 54 atoms: Na with K, -0.87 to 0.57; Na with Ag, -0.23 to 0.56; Na with Hg, -0.05 to 1.27; Na with Tl, 0.12 to 0.93; K with Ag, -0.10 to 0.48; K with Hg, -0.10 to 1.52; K with Tl, -0.29 to 0.81; Ag with Hg, -0.12 to 0.80; Ag with Tl, -0.76 to 0.63; Hg with Tl, -0.22 to 0.31.

## Framework F1

Framework F1 was taken from state S4. In its cell of 54 atoms, Na, K, Ag, Hg and Tl share sites, which gives 14298565853355353856000 arrangements. With the shared sites taken as alike it has space group P1, and 1 symmetry operations map the cell on itself. 4248 distinct ones were relaxed. A lattice cluster expansion proposed most of them, by importance sampling, but every energy is the potential's own. In 3578 the atoms left the framework as they relaxed. Most random orderings don't keep this framework.

At 300 K, kT = 0.02585 eV. For F1, the 10 largest terms g exp(−ΔE/kT), with ΔE in eV for the cell of 54 atoms above its lowest ordering, and g the number of arrangements that an ordering stands for:
8.504 × exp(−0.0287/0.02585) = 2.799
1 × exp(−0.0000/0.02585) = 1
1 × exp(−0.0052/0.02585) = 0.8166
1 × exp(−0.0733/0.02585) = 0.05875
2.23 × exp(−0.1090/0.02585) = 0.03294
1 × exp(−0.1086/0.02585) = 0.01496
0.7274 × exp(−0.1287/0.02585) = 0.005012
1 × exp(−0.1469/0.02585) = 0.003401
1 × exp(−0.1545/0.02585) = 0.002539
1 × exp(−0.1571/0.02585) = 0.002292
The other 4238 orderings add 0.00711.
Z = 4.743, so F = −kT ln Z = -0.0402 eV for the cell, or -0.75 meV/atom. The mean ΔE is 0.0205 eV, so S = ln Z + ⟨ΔE⟩/kT = 1.557 + 0.795 = 2.351 k for the cell, against ln 14298565853355353856000 = 51.014 k for a random arrangement.

At 900 K, kT = 0.07756 eV. For F1, the 10 largest terms g exp(−ΔE/kT), with ΔE in eV for the cell of 54 atoms above its lowest ordering, and g the number of arrangements that an ordering stands for:
3.899e+06 × exp(−0.9960/0.07756) = 10.32
8.504 × exp(−0.0287/0.07756) = 5.871
1 × exp(−0.0000/0.07756) = 1
1 × exp(−0.0052/0.07756) = 0.9347
121.9 × exp(−0.3918/0.07756) = 0.7801
1.161e+05 × exp(−0.9307/0.07756) = 0.7132
2.23 × exp(−0.1090/0.07756) = 0.5472
1 × exp(−0.0733/0.07756) = 0.3887
3.911 × exp(−0.1946/0.07756) = 0.318
3813 × exp(−0.7440/0.07756) = 0.2602
The other 4238 orderings add 3.293.
Z = 24.43, so F = −kT ln Z = -0.2478 eV for the cell, or -4.59 meV/atom. The mean ΔE is 0.5318 eV, so S = ln Z + ⟨ΔE⟩/kT = 3.196 + 6.856 = 10.052 k for the cell, against ln 14298565853355353856000 = 51.014 k for a random arrangement.

For F1 against temperature: the mean energy and the free energy of the arrangements (meV/atom above the lowest state, without vibrations), their entropy and heat capacity (k per atom), the lowest ordering's share, and the Warren–Cowley parameters of nearest shared sites (Na-K, Na-Ag, Na-Hg, Na-Tl, K-Ag, K-Hg, K-Tl, Ag-Hg, Ag-Tl, Hg-Tl), which are negative where unlike neighbours are commoner than by chance. Where the atoms' sizes differ much, that shell can miss the longer bonds, and since the parameters are normalised by the overall composition they can then pass their usual bounds. An ordering's symmetry copies count as arrangements here. A random arrangement's entropy is 0.945 k per atom.
100 K: E +0.2, F 0.0, S 0.025, C 0.026, lowest 54%, α 0.90 0.28 0.43 0.64 0.64 1.00 1.00 -2.13 -2.57 0.95; 16% rests on samples worth 1 independent ones
200 K: E +0.4, F -0.3, S 0.039, C 0.013, lowest 30%, α 0.92 0.28 0.52 0.64 0.64 1.00 1.00 -2.13 -2.57 0.85; 48% rests on samples worth 1 independent ones
300 K: E +0.5, F -0.7, S 0.044, C 0.010, lowest 21%, α 0.94 0.29 0.56 0.64 0.64 1.00 1.00 -2.13 -2.57 0.81; 60% rests on samples worth 1 independent ones
450 K: E +0.6, F -1.3, S 0.048, C 0.016, lowest 15%, α 0.94 0.29 0.57 0.64 0.65 0.99 1.00 -2.13 -2.56 0.79; 66% rests on samples worth 1 independent ones
600 K: E +0.9, F -1.9, S 0.056, C 0.046, lowest 12%, α 0.95 0.28 0.56 0.64 0.66 0.99 1.00 -2.13 -2.54 0.77; 67% rests on samples worth 1 independent ones
750 K: E +2.8, F -2.8, S 0.087, C 0.328, lowest 9.1%, α 0.95 0.23 0.52 0.64 0.69 0.96 1.00 -2.12 -2.46 0.72; 1.7% has left the framework; 70% rests on samples worth 2 independent ones
900 K: E +9.9, F -4.5, S 0.186, C 0.625, lowest 4.1%, α 0.96 -0.02 0.34 0.64 0.81 0.85 0.99 -2.13 -2.19 0.57; 1.5% has left the framework; 83% rests on samples worth 3 independent ones
1050 K: E +15.6, F -7.4, S 0.255, C 0.256, lowest 1.1%, α 0.97 -0.23 0.20 0.64 0.91 0.76 0.98 -2.14 -1.99 0.46; 94% rests on samples worth 2 independent ones
1200 K: E +17.6, F -10.9, S 0.276, C 0.093, lowest 0.3%, α 0.97 -0.30 0.14 0.63 0.94 0.72 0.98 -2.14 -1.93 0.43; 98% rests on samples worth 1 independent ones
1500 K: E +20.0, F -18.3, S 0.296, C 0.147, lowest under 0.05%, α 0.96 -0.28 0.15 0.63 0.91 0.71 0.96 -2.10 -1.91 0.41; 100% rests on samples worth 2 independent ones
1800 K: E +27.6, F -26.5, S 0.349, C 0.464, lowest under 0.05%, α 0.89 -0.01 0.26 0.67 0.69 0.72 0.86 -1.94 -1.98 0.40; 100% rests on samples worth 2 independent ones

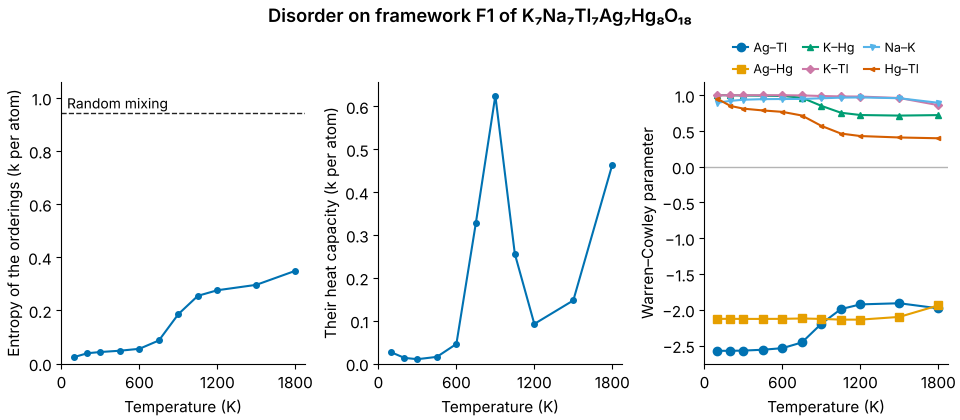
The orderings of framework F1 in equilibrium, without vibrations. Their entropy is 0.044 k per atom at 300 K and 0.186 at 900 K, against 0.945 for random mixing. A negative Warren–Cowley parameter means that unlike neighbours are commoner than by chance (the 6 largest of 10 pairs are shown).

The lowest ordering of F1:
P1; a 8.859, b 10.864, c 11.423, α 71.0, β 81.9, γ 82.1
K 0.289 0.718 0.342
K 0.196 0.559 0.161
K 0.338 0.127 0.653
K 0.288 0.134 0.014
K 0.727 0.158 0.499
K 0.565 0.878 0.121
K 0.074 0.057 0.336
Na 0.752 0.094 0.150
Na 0.930 0.141 0.900
Na 0.203 0.286 0.388
Na 0.744 0.940 0.859
Na 0.885 0.707 0.022
Na 0.179 0.675 0.839
Na 0.277 0.436 0.622
Tl 0.442 0.294 0.161
Tl 0.951 0.295 0.621
Tl 0.498 0.414 0.395
Tl 0.946 0.365 0.156
Tl 0.402 0.843 0.895
Tl 0.482 0.007 0.382
Tl 0.585 0.236 0.790
Ag 0.781 0.503 0.302
Ag 0.589 0.514 0.119
Ag 0.498 0.505 0.767
Ag 0.389 0.798 0.565
Ag 0.821 0.512 0.686
Ag 0.685 0.359 0.946
Ag 0.001 0.534 0.460
Hg 0.064 0.891 0.076
Hg 0.020 0.971 0.669
Hg 0.712 0.628 0.854
Hg 0.686 0.840 0.621
Hg 0.847 0.817 0.326
Hg 0.036 0.706 0.601
Hg 0.629 0.610 0.494
Hg 0.064 0.407 0.869
O 0.280 0.842 0.109
O 0.118 0.276 0.771
O 0.631 0.720 0.994
O 0.510 0.317 0.598
O 0.895 0.254 0.038
O 0.494 0.037 0.862
O 0.038 0.525 0.980
O 0.071 0.139 0.537
O 0.463 0.214 0.379
O 0.939 0.667 0.261
O 0.771 0.984 0.362
O 0.964 0.808 0.799
O 0.191 0.274 0.193
O 0.301 0.621 0.676
O 0.493 0.085 0.182
O 0.253 0.477 0.405
O 0.850 0.942 0.039
O 0.816 0.141 0.733
K has 2 to 5 O at 2.53–3.18 Å; Na has 3 to 5 O at 2.22–2.73 Å; Tl has 3 O at 2.15–2.53 Å; Ag has 0 to 2 O at 2.11–2.36 Å; Hg has 0 to 2 O at 1.97–3.32 Å (uncounted ones from 2.55); Tl–Ag contacts of 2.67–2.75 Å; Ag–Ag contacts of 2.75 Å; Ag–Hg contacts of 2.63 Å.
Volume 18.97 Å³/atom. Energy +0.1 meV/atom.

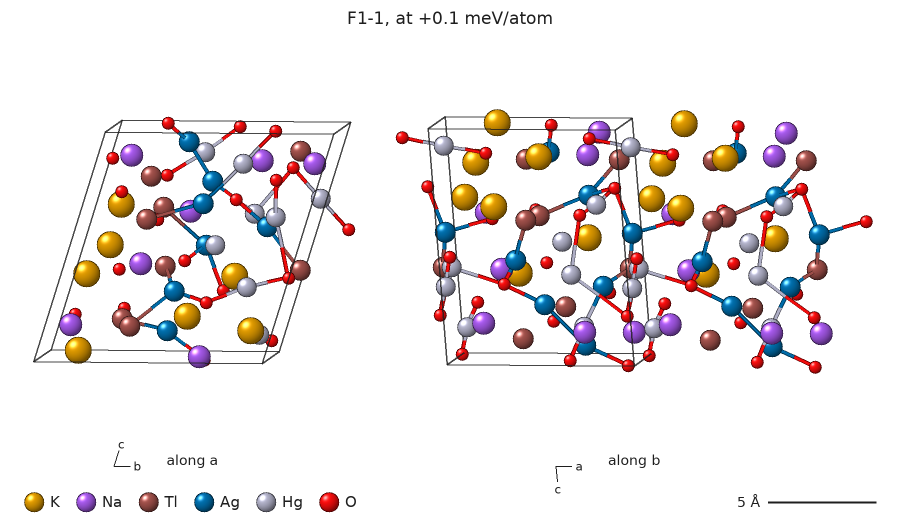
F1-1, at +0.1 meV/atom, seen along a (left) and along b (right), with its conventional cell outlined. The bonds of K, Na and Tl to oxygen are left out.

The special quasirandom structure of F1, relaxed:
P1; a 9.672, b 11.339, c 11.868, α 81.3, β 73.1, γ 66.5
K 0.851 0.348 0.153
K 0.167 0.834 0.552
K 0.820 0.965 0.175
K 0.441 0.241 0.268
K 0.083 0.041 0.299
K 0.613 0.627 0.107
K 0.435 0.979 0.601
Na 0.095 0.180 0.800
Na 0.351 0.591 0.324
Na 0.249 0.799 0.139
Na 0.979 0.523 0.806
Na 0.606 0.868 0.010
Na 0.664 0.365 0.718
Na 0.306 0.666 0.969
Tl 0.464 0.916 0.301
Tl 0.527 0.392 0.015
Tl 0.428 0.219 0.802
Tl 0.831 0.814 0.703
Tl 0.638 0.615 0.801
Tl 0.802 0.083 0.805
Tl 0.604 0.360 0.421
Ag 0.142 0.508 0.219
Ag 0.143 0.418 0.006
Ag 0.346 0.121 0.079
Ag 0.101 0.908 0.849
Ag 0.744 0.707 0.563
Ag 0.547 0.602 0.559
Ag 0.772 0.088 0.481
Hg 0.258 0.380 0.587
Hg 0.021 0.163 0.567
Hg 0.023 0.355 0.379
Hg 0.277 0.579 0.757
Hg 0.963 0.699 0.020
Hg 0.344 0.968 0.896
Hg 0.984 0.723 0.371
Hg 0.754 0.648 0.345
O 0.180 0.337 0.757
O 0.731 0.184 0.320
O 0.097 0.650 0.684
O 0.646 0.515 0.306
O 0.154 0.797 0.339
O 0.916 0.542 0.006
O 0.859 0.001 0.621
O 0.353 0.946 0.151
O 0.345 0.553 0.138
O 0.148 0.014 0.690
O 0.486 0.757 0.934
O 0.811 0.886 0.869
O 0.364 0.290 0.004
O 0.518 0.412 0.596
O 0.450 0.509 0.841
O 0.355 0.402 0.416
O 0.064 0.825 0.025
O 0.691 0.795 0.189
K has 1 to 5 O at 2.45–3.08 Å; Na has 2 to 4 O at 2.17–2.58 Å; Tl has 2 to 4 O at 2.08–2.47 Å; Ag has 0 to 2 O at 2.03–2.24 Å; Hg has 0 to 2 O at 1.99–2.34 Å; Tl–Ag contacts of 2.68 Å; Ag–Ag contacts of 2.64 Å.
Volume 21.13 Å³/atom. Energy +106.6 meV/atom.

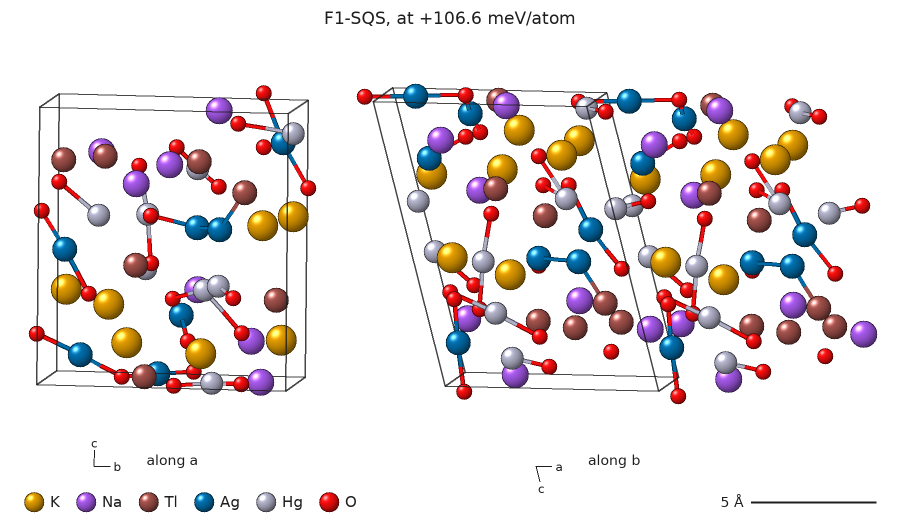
F1-SQS, at +106.6 meV/atom, seen along a (left) and along b (right), with its conventional cell outlined. The bonds of K, Na and Tl to oxygen are left out.

## Competing phases

711 phases of these elements were relaxed in the same potential. They are known or predicted structures, some with an element swapped. The lowest mixture of them with the composition K7Na7Tl7Ag7Hg8O18, by shares of the atoms, with formation energies in eV per atom:
0.2315 of K2HgO2 (I4/mmm), -1.2093
0.1111 of KTlO (C2/m), -1.0590
0.3333 of NaTlO2 (R-3m), -1.2278
0.0926 of Na5TlO4 (Pbca), -1.3723
0.1689 of Ag5Hg3 (Cmmm), -0.0483
0.0626 of Ag5Hg8 (I23), -0.0398
The mixture's formation energy is -0.9446 and that of the lowest state of K7Na7Tl7Ag7Hg8O18 is -0.7755 eV per atom, so the crystal lies 169.1 meV/atom above the mixture at 0 K, without zero-point energy. At 0 K in this potential, K7Na7Tl7Ag7Hg8O18 is unstable against decomposition into K2HgO2, KTlO, NaTlO2, Na5TlO4, Ag5Hg3 and Ag5Hg8. A competing phase that the list lacks would raise that height.

Other phases, with the space group that each started in, its formation energy in eV per atom and its height in meV per atom above that mixture's plane:
Ag7Hg3 (C2/m) -0.050, +1
Ag8Hg3 (C2/m) -0.050, +2
Na2HgO2 (I4/mmm) -1.222, +3
Ag3Hg (Pm-3m) -0.049, +4
Ag3Hg (I4/mmm) -0.049, +4
Ag2Hg (Cmcm) -0.046, +4
Ag2Hg5 (P4/mbm) -0.031, +6
Ag3Hg (P63/mmc) -0.046, +6
Ag5Hg2 (C2/c) -0.041, +10
Na5TlO4 (Pmmn) -1.361, +12
Ag4Hg (I4/m) -0.040, +15
K2Na3TlO4 (Pnnm) -1.349, +15
Hg (R-3m) -0.010, +16
Hg (P-1) -0.010, +16
NaTlO2 (I41/amd) -1.210, +18
KHg11 (Pm-3m) -0.115, +18
AgHg12 (Im-3) -0.008, +20
KTlO2 (R-3m) -1.196, +22
Ag5Hg (Cmmm) -0.033, +23
Ag13Hg3 (Amm2) -0.031, +24
NaTlO (C2/m) -1.044, +28
TlHg10 (C2/m) -0.011, +28
Na3TlO2 (Pnma) -1.242, +29
TlHg11 (Immm) -0.009, +29
TlHg8 (I4/mmm) -0.012, +30
K2NaTlO3 (P21/c) -1.289, +30
Hg (I4/mmm) 0.004, +31
KHg18 (P1) -0.063, +31
TlHg15 (P4/mmm) -0.003, +32
Hg (P6/mmm) 0.006, +32
TlHg11 (P6/mmm) -0.006, +32
Ag7Hg (Fm-3m) -0.024, +33
AgHg2 (I4/mcm) -0.005, +33
TlHg5 (Pmmn) -0.016, +34
Ag13Hg2 (P-1) -0.023, +34
AgHg3 (Immm) -0.001, +34
K3Na2TlO4 (P21/c) -1.326, +34
TlHg7 (Fm-3m) -0.009, +34
Ag8Hg (I4/mmm) -0.022, +36
AgHg4 (C2/m) 0.002, +36
AgHg6 (Cmcm) 0.006, +37
TlHg15 (P-6m2) 0.002, +37
AgHg8 (I4/mmm) 0.011, +41
Ag2Hg (P-3m1) -0.008, +42
Na2HgO2 (P21/c) -1.183, +42
KHg6 (Pnma) -0.168, +42
TlHg3 (Pm-3m) -0.019, +43
Tl3Hg8 (C2/m) -0.021, +43
TlHg3 (P63/mmc) -0.016, +46
Tl2Hg7 (P-31m) -0.012, +46
Tl2Hg17 (R-3m) 0.008, +49
TlHg2 (Immm) -0.024, +50
KHg17 (C2/m) -0.047, +51
K2Hg17 (R-3m) -0.111, +51
Ag6Hg5 (P63/mcm) 0.006, +51
K3TlO3 (P21/c) -1.262, +52
Tl3Hg7 (C2/m) -0.016, +52
NaTlO (P63mc) -1.020, +52
NaTlHg14 (P4/mmm) -0.061, +57
Tl3Hg5 (P4/mmm) -0.021, +58
NaHg11 (Cmmm) -0.077, +60
NaHg15 (P-6m2) -0.049, +60
TlHg3 (C222) 0.000, +61
Ag (Fm-3m) 0.000, +62
NaHg12 (Im-3) -0.067, +62
K3TlO3 (C2/m) -1.252, +62
Tl2Hg3 (I4/mmm) -0.020, +62
Tl3Hg5 (Cmmm) -0.016, +63
Ag (P63/mmc) 0.001, +63
TlHg6 (P4/mmm) 0.018, +64
KHg8 (I4/mmm) -0.105, +64
NaHg11 (Pm-3m) -0.072, +65
Ag (P63/mmc) 0.004, +66
KHg13 (Fm-3c) -0.052, +66
Na3TlO3 (P21/c) -1.264, +67
Tl3Hg4 (Immm) -0.019, +68
Tl5Hg7 (C2/m) -0.016, +68
Na2O (Fm-3m) -1.399, +70
KHg7 (I4/mmm) -0.117, +70
NaHg8 (I4/mmm) -0.104, +70
Tl2Hg13 (R-3m) 0.025, +70
KHg5 (P6/mmm) -0.170, +71
Tl9Hg11 (Cm) -0.018, +71
K7Hg31 (P-6m2) -0.191, +73
K5TlO4 (Pbca) -1.277, +75
NaTl2Hg9 (P4/mmm) -0.083, +78
K2Tl12O7 (P-3) -0.707, +78
Na2Hg13 (C2/m) -0.124, +79
Na4HgO3 (C2/c) -1.236, +81
TlHg (Pm-3m) -0.016, +81
Tl6Hg7 (R-3m) -0.009, +83
K5Hg19 (I4/m) -0.212, +83
K3Hg16 (P4/nnc) -0.147, +83
K3Hg11 (Immm) -0.219, +84
KHg4 (P4/mnc) -0.196, +88
Tl4Hg5 (P63/mcm) 0.000, +88
NaHg5 (C2/m) -0.158, +89
K2Hg7 (P-3m1) -0.223, +90
Tl7Hg5 (C2/m) -0.017, +91
Na5Tl2O5 (C2/m) -1.207, +92
NaHg7 (Fm-3m) -0.100, +92
Na2Hg17 (R-3m) -0.074, +92
Tl4Hg3 (C2/m) -0.013, +93
TlHg (R-3m) -0.002, +94
NaHg6 (Pnma) -0.120, +96
Tl2Hg3 (Cmce) 0.013, +96
Na14Hg2O9 (P-3) -1.275, +96
Na3AgO2 (Ibam) -1.156, +97
NaTlHg6 (P4/mmm) -0.113, +97
Tl3Hg2 (P4/mmm) -0.012, +99
Tl5Hg4 (P63/mcm) -0.006, +99
TlAg8 (I4/mmm) 0.026, +99
KHg4 (I4/mmm) -0.184, +100
Tl5Hg6 (C2/m) 0.010, +100
KTlHg4 (P6/mmm) -0.163, +102
Tl5Hg3 (P4/mmm) -0.012, +102
Na2Hg11 (Pm-3) -0.127, +103
Tl2O (R-3m) -0.569, +107
Tl2O (C2/m) -0.569, +107
TlAg7 (Fm-3m) 0.033, +108
NaTlHg4 (P6/mmm) -0.163, +108
K2Hg13 (R-3m) -0.089, +109
Tl2HgO (R3m) -0.405, +109
Tl2Hg (Cmcm) -0.010, +110
Tl3Hg2 (P-3m1) 0.001, +111
K3Hg13 (Amm2) -0.157, +111
Na6TlO4 (P42/nmc) -1.258, +113
Tl6Hg5 (C2/m) 0.010, +113
Na3Hg13 (Amm2) -0.161, +115
K3TlO2 (Pnma) -1.134, +116
Tl5Hg2 (C2/m) -0.011, +116
NaTl2Hg5 (I4/mmm) -0.111, +116
K2TlHg6 (P-3m1) -0.210, +118
Tl8Hg3 (C2/m) -0.010, +118
Tl7Hg3 (C2/m) -0.005, +119
NaHg4 (C2/m) -0.172, +120
K5Tl2O5 (C2/m) -1.162, +120
Tl5Hg2 (C2/c) -0.004, +123
Na7Hg31 (P-6m2) -0.148, +124
NaTl3O2 (C2/m) -0.749, +126
Tl7Hg4 (P-6m2) 0.012, +127
Tl3HgO (Pnma) -0.316, +128
KNa2AgO2 (Pnnm) -1.117, +129
Tl7Hg2 (P-3m1) -0.005, +130
Tl4Hg (I4/m) -0.008, +131
K4Hg13 (C2/m) -0.197, +133
Tl3Hg (Pm-3m) 0.001, +133
Na2Hg13 (R-3m) -0.069, +134
Na2O (P42/mnm) -1.335, +134
Na2O (Pnnm) -1.334, +134
Na3AgO2 (P42/mnm) -1.117, +136
Tl13Hg3 (Amm2) -0.004, +136
Tl5Hg (Cmmm) -0.005, +138
Tl5Hg (P4/mmm) -0.005, +139
Tl17Hg3 (Cm) -0.005, +141
NaHg3 (P63/mmc) -0.217, +142
KHg3 (P63/mmc) -0.206, +142
Tl13Hg2 (P-1) -0.005, +144
Tl6Hg (R-3) -0.002, +145
K3Hg8 (C2/m) -0.232, +146
NaHg3 (Fm-3m) -0.211, +148
Tl8Hg (I4/mmm) -0.002, +149
Tl4O3 (P21/m) -0.671, +150
Tl9Hg (P4/mmm) -0.003, +150
Na3Hg11 (Immm) -0.161, +150
Tl11Hg (Immm) -0.002, +153
NaHg3 (Pm-3m) -0.205, +154
KHg3 (I4/mmm) -0.193, +156
Tl15Hg (P4/mmm) -0.001, +157
Tl8HgO4 (C2/m) -0.467, +159
Na2Hg7 (P-3m1) -0.163, +159
Na5Hg19 (I4/m) -0.144, +159
Tl2Hg2O (I41/amd) -0.251, +165
KHg3 (Pm-3m) -0.183, +166
K2Hg5 (C2/m) -0.228, +166
Tl (P63/mmc) 0.000, +167
Tl (Im-3m) 0.000, +167
Tl (Fm-3m) 0.002, +169
KNaO (P4/nmm) -1.286, +169
Tl (P63/mmc) 0.003, +170
NaAgO (I-4m2) -0.866, +171
NaAgO (I4/mmm) -0.866, +171
Na3Hg8 (R-3m) -0.216, +172
K4Hg9 (C2/m) -0.251, +172
K3AgO2 (P212121) -1.056, +177
Tl4O (P-3m1) -0.294, +178
Tl2HgO2 (C2/m) -0.571, +179
KAgO (I4/mmm) -0.844, +180
K6HgO4 (P63mc) -1.153, +183
TlHgO (C2/m) -0.445, +184
Na2Hg5 (C2/m) -0.221, +185
KHg2 (Imma) -0.271, +185
KNaHg4 (P6/mmm) -0.265, +198
NaHg2 (P6/mmm) -0.271, +198
K3AgO2 (Ibam) -1.033, +200
KHg2 (P6/mmm) -0.253, +203
Na3Hg7 (C2/m) -0.217, +208
NaTlHg2 (Fm-3m) -0.181, +213
Tl2HgO2 (P21/c) -0.535, +215
K3Hg7 (Immm) -0.190, +224
KAg12 (I4/mmm) 0.076, +234
NaAg12 (I4/mmm) 0.077, +238
K3Na2Hg9 (Immm) -0.253, +239
KTl11 (P6/mmm) -0.022, +240
NaAg8 (I4/mmm) 0.035, +241
Na3AgO3 (P42/mnm) -1.073, +243
KTl8 (I4/mmm) -0.048, +246
Na4Hg7 (Cmmm) -0.262, +247
K3NaO2 (C2/m) -1.198, +250
K5TlO3 (C2/m) -1.064, +251
KTl12 (I4/mmm) -0.004, +252
K3Hg5 (Cmcm) -0.257, +253
Na2TlHg3 (C2/c) -0.239, +254
NaTl8 (I4/mmm) -0.044, +255
NaAg7 (Fm-3m) 0.033, +257
K2O (Fm-3m) -1.182, +260
K2O (Pbca) -1.182, +261
K2O (Immm) -1.182, +261
TlO (Aem2) -0.667, +264
NaTl7 (Fm-3m) -0.051, +265
K2Ag17 (R-3m) 0.072, +266
NaO (P-62m) -1.256, +269
Na3Tl2Hg4 (Cccm) -0.228, +272
Na2Ag17 (R-3m) 0.076, +274
K29NaHg48 (Pm-3n) -0.246, +277
NaO (Immm) -1.248, +277
NaO (Cmce) -1.245, +280
K3AgO3 (P21/c) -1.016, +283
NaO (P63/mmc) -1.242, +283
K3Hg5 (Fdd2) -0.226, +284
KO (Cmce) -1.216, +289
NaTl5 (Cmmm) -0.075, +290
KO (Immm) -1.215, +290
KTl7 (Fm-3m) -0.019, +291
K2Hg3 (C2/m) -0.250, +292
Tl2O3 (Ia-3) -0.791, +293
KTl5 (Cmmm) -0.064, +294
KTlHg (Pnma) -0.206, +297
KTlHg (C2/m) -0.204, +299
Na2Hg3 (Cmcm) -0.258, +300
Na3Hg5 (P-62m) -0.224, +301
Na3HgO (C2/m) -0.856, +302
K2Hg3 (Immm) -0.240, +302
K5Hg5O (Immm) -0.459, +305
KNaHg3 (Cmcm) -0.243, +307
NaTl2Hg (Fm-3m) -0.121, +308
Tl2O3 (R-3c) -0.774, +309
KO (P-62m) -1.196, +309
NaTlHg (P-6m2) -0.207, +310
Tl2O3 (Pbca) -0.771, +313
K5Hg7 (Pbcm) -0.247, +316
Na3Tl13 (Amm2) -0.073, +317
Na2Tl5Hg (Pbam) -0.122, +324
K7Ag3O8 (P1) -0.951, +324
NaAg3O2 (Ibam) -0.496, +326
K3Tl11 (Immm) -0.087, +326
K3Tl13 (Amm2) -0.056, +326
NaTl4 (I4/mmm) -0.073, +331
K2Tl7 (P-3m1) -0.091, +332
KAg5 (P6/mmm) 0.063, +333
KNa2Hg4 (I4/mmm) -0.257, +333
KNaO2 (C2/c) -1.180, +335
KNaAg10 (Pmmm) 0.063, +337
KTl4 (I4/mmm) -0.058, +339
KTl3 (Cmcm) -0.114, +340
NaAg5 (P6/mmm) 0.064, +342
K2Tl3Hg (Cm) -0.183, +343
NaTl3 (P63/mmc) -0.115, +349
K3Hg4 (Immm) -0.227, +352
NaTl3 (Pm-3m) -0.110, +354
Na2Tl7 (P-31m) -0.075, +357
Na3Hg4 (Immm) -0.239, +357
Na4TlHg5 (P4/mmm) -0.215, +357
Tl2HgO4 (Fd-3m) -0.662, +358
NaTl3 (I4/mmm) -0.104, +360
Na3Tl2Hg3 (Immm) -0.195, +365
Na5TlHg6 (C2/m) -0.226, +366
KTl3 (P63/mmc) -0.087, +367
K2Na2Ag15 (R-3m) 0.041, +370
K5Hg4O (I4/mmm) -0.464, +374
Na4Hg5 (C2/m) -0.243, +374
K3Tl7 (Cmcm) -0.137, +375
K3Ag2O4 (Cmcm) -0.829, +376
KAg3O2 (Ibam) -0.438, +376
TlAgO2 (R-3m) -0.526, +378
TlAgO2 (P63/mmc) -0.526, +378
KTl3 (Fm-3m) -0.076, +378
KTl3 (I4/mmm) -0.076, +378
Na5Hg7 (C2/m) -0.201, +380
K49Tl108 (Pm-3) -0.145, +381
Na3Tl11 (Immm) -0.040, +382
Na3Tl8 (C2/m) -0.108, +383
Na8Ag5O10 (Cm) -0.834, +387
K5Hg6 (Cmmm) -0.223, +390
Na2Ag7 (R-3m) 0.041, +390
K3HgO (P21/m) -0.743, +391
KTl2 (Imma) -0.154, +396
Na3TlAg8 (R3m) 0.005, +400
Na5Hg6 (Immm) -0.226, +405
Na2Ag3Hg (C2/m) -0.081, +406
K2Tl5 (C2/m) -0.089, +406
Na3Tl7 (C2/m) -0.117, +406
K2Ag7 (R-3m) 0.069, +410
Na3Ag2O4 (C2/m) -0.805, +413
Ag3O (P-31m) -0.055, +414
K3Tl8 (C2/m) -0.065, +415
KNa2Ag9 (R-3m) 0.034, +416
Na5Tl11 (Immm) -0.121, +417
K4Ag3O6 (C2/m) -0.780, +421
Na2Tl5 (C2/c) -0.082, +424
K7Hg3O2 (Cmmm) -0.630, +427
K3AgHg3 (C2/m) -0.156, +428
NaTl2 (I4/mmm) -0.133, +430
HgO (Pnma) -0.429, +431
HgO (P21/m) -0.429, +431
Na2Tl2Hg (Cmcm) -0.183, +431
HgO (P3221) -0.426, +434
HgO (P3121) -0.426, +434
NaHg (Cmcm) -0.256, +435
NaHg (P-1) -0.253, +438
K5Tl9 (P-62m) -0.139, +438
NaAg2O2 (Pnma) -0.533, +440
NaHg (Pm-3m) -0.247, +444
KHg (P-1) -0.227, +444
NaAg3 (I4/mmm) 0.063, +448
KNa4Hg5 (P4/mmm) -0.237, +450
KNa2Hg3 (P4/mmm) -0.232, +452
K2NaAg9 (R-3m) 0.074, +452
KNaHg2 (P4/mmm) -0.228, +453
KNa5Hg6 (P2/m) -0.230, +458
KHg (Cmcm) -0.212, +459
KNa3Hg4 (Pmma) -0.227, +459
K2NaO4 (Cc) -1.063, +475
Na6TlHg5 (Immm) -0.225, +478
Na4TlHg3 (P-4m2) -0.229, +480
Na5TlHg4 (P4/mmm) -0.225, +480
NaAg2 (Fd-3m) -0.009, +484
Na3Tl5 (Cmmm) -0.128, +484
NaAgO2 (P21/c) -0.714, +487
KHg (Pm-3m) -0.183, +488
K5Tl3O (Cmcm) -0.487, +488
K6HgO2 (P-31m) -0.767, +490
Ag2HgO2 (P43212) -0.217, +491
Na6Hg3O (P21/c) -0.499, +492
NaAg2 (P63/mmc) 0.000, +494
K8Tl11 (R-3c) -0.155, +495
KAgO2 (Pmmm) -0.695, +496
NaAgO2 (C2/m) -0.703, +499
Na6AgHg5 (C2/m) -0.193, +501
Na3TlHg2 (P4/mmm) -0.210, +504
KAgO2 (C2/m) -0.686, +506
KAgO2 (P21/c) -0.685, +506
Na5Tl9 (P-62m) -0.083, +508
KAgO2 (Cmcm) -0.683, +509
K6Na4Tl13 (Im-3) -0.164, +509
K3AgO (Pm-3m) -0.631, +509
KNa3Ag8 (R3m) 0.020, +509
Na4Tl4Hg (I4/mmm) -0.168, +511
Na4TlO (C2/c) -0.701, +513
Na2TlHg (F-43m) -0.211, +515
K6Hg3O (C2/m) -0.445, +522
KAg3 (R-3m) 0.149, +524
Tl2Ag5O6 (P-31m) -0.307, +524
K7Hg4O (C2/m) -0.390, +527
K2TlAg3 (Pmma) 0.036, +533
Na2TlHg (P4/mmm) -0.193, +534
K3TlAg5 (Imma) 0.044, +535
KNaAg4 (F-43m) 0.049, +535
K4AgHg3 (Pmm2) -0.138, +538
K2Ag2Hg (Immm) -0.018, +538
Na3Tl2Hg (C2/c) -0.199, +539
Na6Hg5 (Cmmm) -0.211, +540
Na3Tl4 (Immm) -0.135, +541
K2O3 (I-43d) -0.999, +544
Na3Tl4 (R-3m) -0.132, +544
NaAgO2 (P21/c) -0.657, +545
K2Tl3 (I4/mmm) -0.080, +547
Na4Tl5 (I4/mmm) -0.148, +547
K2Na3Hg4 (P21/c) -0.205, +551
Ag2O (Pn-3m) -0.055, +551
Ag2O (Cmce) -0.055, +551
Na5Tl7 (C2/m) -0.111, +551
K6Hg5 (P63/m) -0.178, +552
Na4Tl3Hg (P-4m2) -0.192, +552
NaAgO2 (Cmcm) -0.649, +552
Na8Tl11 (R-3c) -0.113, +554
K3NaAg8 (R3m) 0.072, +555
K5Hg4 (C2/m) -0.184, +559
Na7Hg3O (Cm) -0.465, +559
Na5Hg4 (C2/m) -0.204, +561
K3O (P-1) -0.850, +561
KAg2 (P63/mmc) 0.081, +561
K9NaTl13 (R-3) -0.104, +564

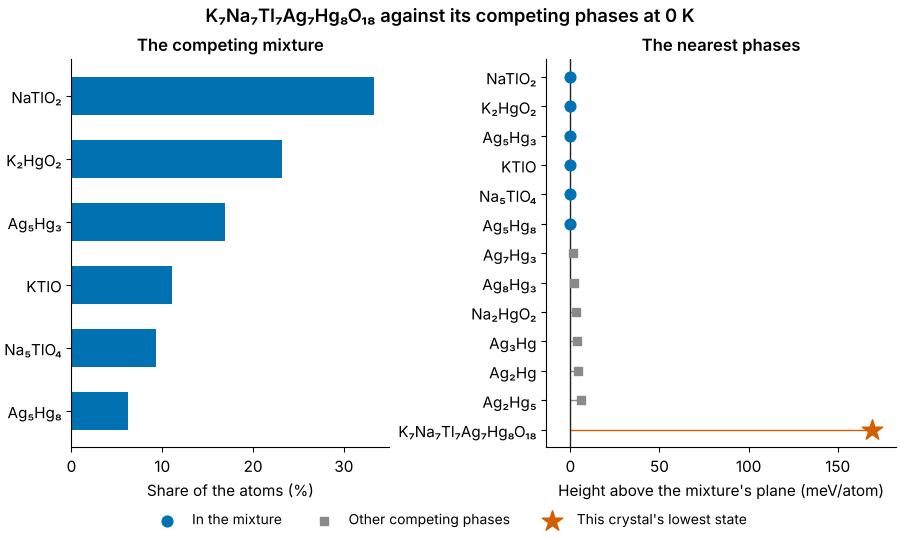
At 0 K the lowest state of K7Na7Tl7Ag7Hg8O18 lies 169.1 meV/atom above the lowest mixture of the competing phases that were tried, which by shares of the atoms is 33% NaTlO2, 23% K2HgO2, 17% Ag5Hg3, 11% KTlO, 9.3% Na5TlO4 and 6.3% Ag5Hg8. On the right, the lowest form of each nearby phase is set against a plane through the mixture's energies.

## The polymorphs against temperature

A polymorph is one ordered structure, or one framework with all its orderings, and states of nearly the same structure count as one. Its free energy is its static energy, with the free energy of its own orderings if it has any, plus harmonic vibrations, which for a framework are interpolated between those of up to three orderings. The symmetry copies of a framework's lowest ordering don't count as entropy in it, though some may remain where its symmetry wasn't found. Polymorphs don't mix: at each temperature the crystal takes the one of lowest free energy. The harmonic estimate flatters floppy frameworks, above all when hot, and knows nothing of melting. Orderings are worked out for only a few frameworks at most, so any other polymorph has no entropy of mixing, and its free energy is an upper bound.

The polymorphs in order of free energy at 300 K, with the space group (at a tolerance of its own, so it can differ from the other tables') and the volume in Å³/atom of the lowest state, and the energy in meV per atom above the products: static, and then the free energy at 100, 300, 600 and 900 K:
F1, P1, 18.97: +169.2; +166.1, +160.3, +155.4, +188.3 (orderings of one framework)
F1-12, P1, 19.00: +172.2; +169.2, +164.1, +160.4, +196.0 (vibrations borrowed from the most alike state)
S15, P1, 19.55: +174.2; +170.7, +164.8, +159.7, +194.1
F1-16, P1, 18.86: +173.2; +170.2, +165.1, +161.4, +196.9 (vibrations borrowed from the most alike state)
F1-20, P1, 19.10: +174.1; +171.1, +166.0, +162.3, +197.9 (vibrations borrowed from the most alike state)
S10, P1, 19.33: +173.9; +170.5, +166.0, +163.0, +199.3
S32, P1, 19.40: +176.5; +172.7, +166.3, +160.7, +194.5
S19, P1, 19.43: +175.1; +172.0, +166.9, +163.1, +198.8
S25, P1, 19.40: +176.1; +172.7, +167.0, +162.4, +197.3
S30, P1, 19.65: +176.3; +173.1, +167.2, +162.4, +197.2
S28, P1, 19.30: +176.3; +172.9, +167.2, +162.7, +197.6
S37, P1, 19.84: +177.0; +173.6, +167.5, +162.4, +196.8
S17, P1, 19.14: +174.7; +172.0, +167.7, +165.1, +202.0
S69, P1, 19.73: +178.8; +174.8, +167.7, +161.0, +193.7
S67, P1, 20.08: +178.7; +174.9, +167.9, +160.9, +193.3
S68, P1, 20.19: +178.8; +174.9, +167.9, +161.4, +194.4
S91, P1, 20.15: +179.4; +175.4, +168.1, +161.1, +193.6
S114, P1, 19.99: +180.1; +175.8, +168.1, +160.5, +192.3
S97, P1, 19.74: +179.6; +175.4, +168.4, +161.8, +194.6
S125, P1, 20.25: +180.4; +176.3, +168.8, +161.7, +193.9
S122, P1, 19.93: +180.3; +176.2, +168.9, +162.0, +194.5
S177, P1, 19.85: +181.7; +177.6, +169.9, +162.4, +194.4
S201, P1, 20.16: +182.2; +177.9, +170.1, +162.3, +194.0
S241, P1, 19.58: +183.1; +178.8, +170.8, +162.9, +194.4

Would K7Na7Tl7Ag7Hg8O18 split into other compounds? At each temperature in K, its lowest polymorph, that polymorph's free energy in meV per atom above the products', so that it splits where this is positive, and the reaction:
0 (static): S1, +169.1; 50 K7Na7Tl7Ag7Hg8O18 → 125 K2HgO2 + 100 KTlO + 225 NaTlO2 + 25 Na5TlO4 + 57 Ag5Hg3 + 13 Ag5Hg8
100: F1, +166.1; 50 K7Na7Tl7Ag7Hg8O18 → 25 Na5TlO4 + 57 Ag5Hg3 + 13 Ag5Hg8 + 125 K2HgO2 + 100 KTlO + 225 NaTlO2
200: F1, +163.2; 50 K7Na7Tl7Ag7Hg8O18 → 25 Na5TlO4 + 57 Ag5Hg3 + 13 Ag5Hg8 + 125 K2HgO2 + 100 KTlO + 225 NaTlO2
300: F1, +160.3; 82 K7Na7Tl7Ag7Hg8O18 → 41 Na5TlO4 + 35 Ag5Hg8 + 205 K2HgO2 + 164 KTlO + 369 NaTlO2 + 57 Ag7Hg3
450: F1, +155.9; 2 K7Na7Tl7Ag7Hg8O18 → Na5TlO4 + 5 K2HgO2 + 4 KTlO + 9 NaTlO2 + 5 Hg + 2 Ag7Hg3
600: F1, +155.4; 6 K7Na7Tl7Ag7Hg8O18 → 3 Na5TlO4 + 14 Ag3Hg + 15 K2HgO2 + 12 KTlO + 27 NaTlO2 + 19 Hg (gas)
750: F1, +168.9; 2 K7Na7Tl7Ag7Hg8O18 → K2HgO2 + 8 NaTlO2 + 14 Ag + 6 K2NaTlO3 + 15 Hg (gas)
900: F1, +188.3; 2 K7Na7Tl7Ag7Hg8O18 → K2HgO2 + 8 NaTlO2 + 14 Ag + 6 K2NaTlO3 + 15 Hg (gas)

In this potential, at 100 and 200 K K7Na7Tl7Ag7Hg8O18 is unstable, and would split into Ag5Hg3, Ag5Hg8, K2HgO2, KTlO, Na5TlO4 and NaTlO2; at 300 K it is unstable, and would split into Ag5Hg8, Ag7Hg3, K2HgO2, KTlO, Na5TlO4 and NaTlO2; at 450 K it is unstable, and would split into Ag7Hg3, Hg, K2HgO2, KTlO, Na5TlO4 and NaTlO2; at 600 K it is unstable, and would split into Ag3Hg, K2HgO2, KTlO, Na5TlO4, NaTlO2 and Hg gas; at 750 and 900 K it is unstable, and would split into Ag, K2HgO2, K2NaTlO3, NaTlO2 and Hg gas. The products are the lowest mixture of the competing phases at each temperature, as ordered harmonic solids or ideal gases at 1 bar. There are no liquids, so a temperature at which a gas appears is rough. They form no solid solutions, which flatters a hot crystal. Nothing here says how fast it would split. Among the products at 0 K, Ag5Hg8 came from a known structure with an element swapped.

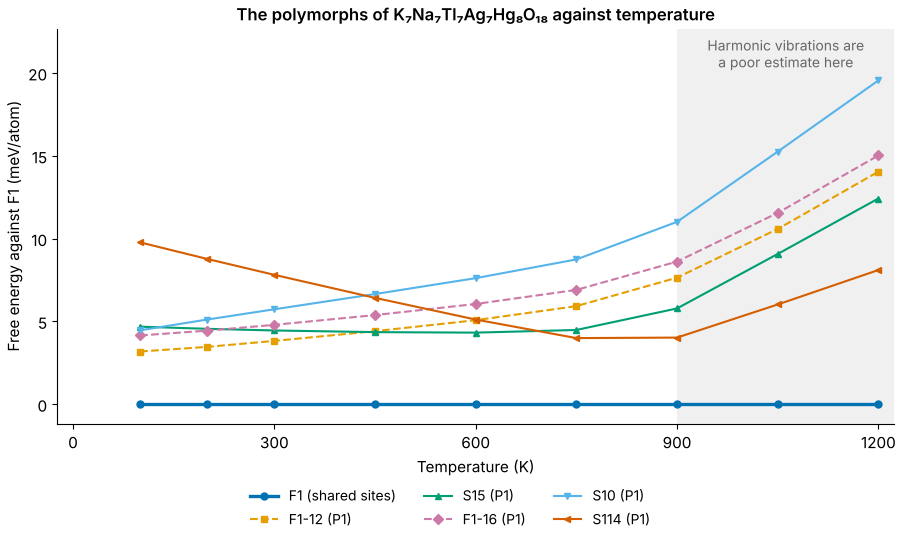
The free energies of the 6 polymorphs that come nearest to the lowest at some temperature up to 900 K, each with harmonic vibrations and any orderings of its own. The lowest is F1 from 100 to 900 K. The next is F1-12 at 300 K, 3.8 meV/atom higher, and S114 at 900 K, 4.0 meV/atom higher. Dashed lines are rough: F1-12 and F1-16 have a like state's vibrations.

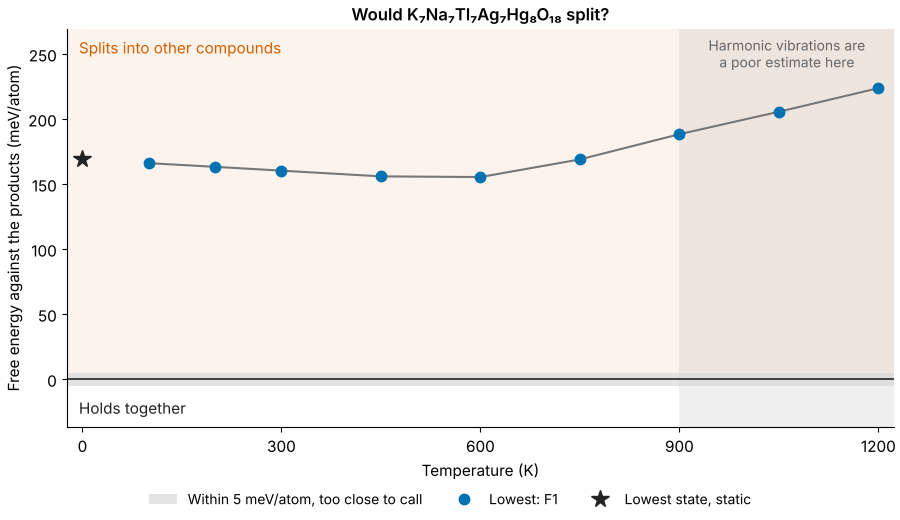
The free energy of the lowest polymorph against the lowest products at each temperature, in the learned potential with harmonic vibrations on both sides. It lies at +160.3 meV/atom at 300 K and +188.3 at 900 K. The products are Ag5Hg8, Ag7Hg3, K2HgO2, KTlO, Na5TlO4 and NaTlO2 at 300 K, and Ag, K2HgO2, K2NaTlO3, NaTlO2 and Hg gas at 900 K. By 1200 K they are Ag, K2NaTlO3, NaTlO2, Hg gas and O2 gas. They form no solid solutions, and nothing is allowed to melt.
